# Band edges against the vacuum: CsPoF3, polymorph S39

The nominal charges in CsPoF3 are Cs +1, Po +2 and F -1.

## Set-up

The slabs are cut from polymorph S39, as DFT relaxed it. The slabs are those of the surface energies, with the same indices.

A crystal's levels have no zero of their own, so a slab ties them to the vacuum. A thin slab's own levels are moved by its faces and by confinement, so the crystal's edges are carried into it instead, by the potential at the cores of the atoms in its middle. The ionisation energy runs from the valence top to the vacuum, and the electron affinity from the conduction bottom. Both depend on the face, through its dipole.

## The crystal

In r²SCAN+rVV10 on a 3×3×2 mesh, VASP printed the potential at each atom's core, and the levels at the k-points of the two edges:

```
 average (electrostatic) potential at core
       1-120.7013       2-120.2802       3-121.0350       4-120.6232       5-120.9016
       6-120.6956       7-120.5887       8-120.8426       9-120.1352      10-121.0531
      11-120.4099      12-120.6728      13-120.6172      14-120.7246      15-120.2939
      16-120.8473      17-120.6804      18-120.8969      19-120.1541      20-120.3190
      21-120.3903      22-120.6114      23-120.6654      24-120.3332      25 -76.1275
      26 -75.7251      27 -76.4222      28 -76.3516      29 -76.2278      30 -75.7332
      31 -75.8681      32 -75.9440      33 -69.1932      34 -69.1121      35 -66.6369
      36 -66.6276      37 -69.1210      38 -69.1801      39 -66.6755      40 -66.6822

 k-point     2 :       0.3333    0.0000    0.0000
  band No.  band energies     occupation 
    190       0.4470      2.00000
    191       0.6324      2.00000
    192       1.8998      2.00000
    193       2.5734      0.00000
    194       3.8732      0.00000
    195       4.1107      0.00000
```

The highest filled level is 1.900 eV and the lowest empty one 2.573, on the crystal's own zero. The band structure of this state, which has more k-points and is given with its DFT results, found its top 0.000 eV above the mesh's, so at 1.900 eV, and a gap of 0.673. Warning: that top and gap are the k-mesh's own. With the points of the band path included the gap is 0.5728 eV, so the edges here lie about 0.1 eV too far apart, which the error bars leave out.

## The (001) face

The slab has 40 atoms in 1 repeat of the crystal, and as cut is 14.7 Å thick. No thicker one was run in DFT.

This is VASP's electrostatic energy of an electron, averaged over planes, on the slab's own zero. Each pair is a height above the slab's middle in Å and the energy in eV.

```
−15.02 2.234; −14.52 2.234; −14.02 2.234; −13.52 2.234; −13.02 2.234; −12.52 2.235; −12.02 2.235; −11.52 2.235; −11.02 2.235; −10.52 2.234; −10.02 2.234; −9.52 2.231; −9.02 2.214; −8.52 2.115; −8.02 1.556; −7.52 0.411; −7.02 0.391; −6.52 1.893; −6.02 2.295; −5.52 −2.510; −5.02 −1.770; −4.52 −5.201; −4.02 −9.422; −3.52 −5.934; −3.02 −2.468; −2.52 −2.002; −2.02 1.349; −1.52 0.386; −1.02 −2.449; −0.52 −5.403; −0.02 −6.738; 0.48 −5.596; 0.98 −2.703; 1.48 0.128; 1.98 1.549; 2.48 −1.776; 2.98 −2.370; 3.48 −5.308; 3.98 −9.491; 4.48 −5.767; 4.98 −1.798; 5.48 −2.731; 5.98 1.932; 6.48 1.969; 6.98 0.468; 7.48 0.433; 7.98 1.567; 8.48 2.157; 8.98 2.261; 9.48 2.275; 9.98 2.276; 10.48 2.274; 10.98 2.273; 11.48 2.271; 11.98 2.270; 12.48 2.268; 12.98 2.267; 13.48 2.267; 13.98 2.266; 14.48 2.266; 14.98 2.266
```

The vacuum level, read 1.5 Å from the cell's edge, is 2.234 eV below the slab and 2.266 above it. It changes by 0.001 eV over the next 0.7 Å inward.

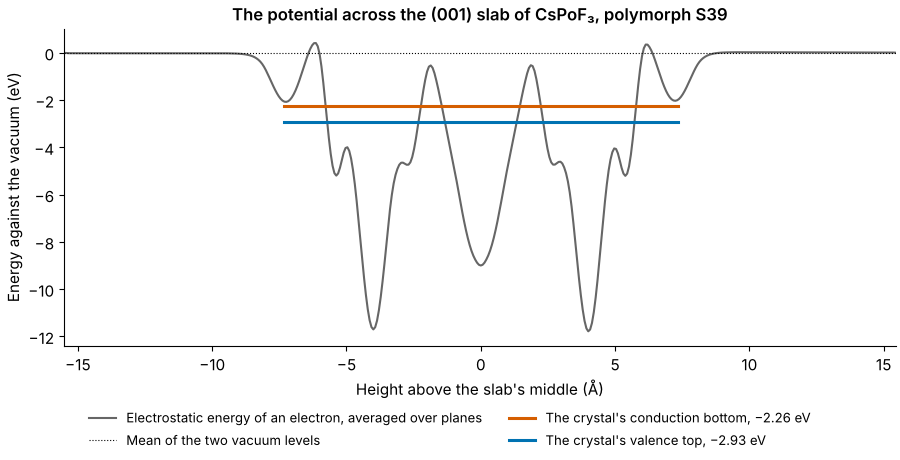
The potential across the (001) slab in r²SCAN+rVV10, with the crystal's band edges placed on it.

VASP printed the potential at each atom's core, and the levels at the k-points of the slab's highest filled one and its lowest empty one:

```
 average (electrostatic) potential at core
       1-122.9018       2-123.1875       3-123.1634       4-122.7027       5-123.5986
       6-122.9942       7-123.3219       8-122.9025       9-123.2631      10-123.0654
      11-123.3126      12-123.4445      13-123.4457      14-123.2955      15-123.0495
      16-123.2377      17-122.8987      18-123.2984      19-122.9771      20-123.6019
      21-122.7401      22-122.9238      23-123.1610      24-123.1960      25 -79.2099
      26 -78.4312      27 -78.8380      28 -78.7192      29 -78.8289      30 -78.7667
      31 -78.5240      32 -79.1201      33 -71.6632      34 -71.7368      35 -69.2120
      36 -69.2477      37 -69.2538      38 -69.2047      39 -71.7048      40 -71.6599

 k-point     2 :       0.3333    0.0000    0.0000
  band No.  band energies     occupation 
    190      -2.1268      2.00000
    191      -1.9450      2.00000
    192      -0.6726      2.00000
    193       0.0090      0.00000
    194       1.2942      0.00000
    195       1.5615      0.00000
```

The potential at each atom's core, in eV, is compared with that at the same site of the crystal. The atoms marked as inner give the shift between the two zeros, and the others show how far the face's influence reaches.

| Atom | Height (Å) | In the slab | In the crystal | Shift | Inner |
| --- | --- | --- | --- | --- | --- |
| Cs 25 | −7.15 | −79.210 | −75.725 | −3.485 |  |
| F 2 | −5.58 | −123.188 | −120.611 | −2.576 |  |
| F 4 | −5.51 | −122.703 | −120.135 | −2.567 |  |
| F 3 | −5.47 | −123.163 | −120.673 | −2.491 |  |
| F 1 | −5.43 | −122.902 | −120.390 | −2.511 |  |
| F 5 | −5.16 | −123.599 | −121.053 | −2.546 |  |
| F 6 | −4.20 | −122.994 | −120.333 | −2.661 |  |
| Po 34 | −4.06 | −71.737 | −69.193 | −2.544 |  |
| Po 33 | −4.05 | −71.663 | −69.121 | −2.542 |  |
| Cs 26 | −4.05 | −78.431 | −75.868 | −2.563 |  |
| F 7 | −3.86 | −123.322 | −120.847 | −2.475 |  |
| Cs 27 | −3.80 | −78.838 | −76.422 | −2.416 |  |
| F 9 | −2.84 | −123.263 | −120.725 | −2.538 |  |
| F 8 | −2.83 | −122.903 | −120.280 | −2.622 |  |
| F 10 | −2.58 | −123.065 | −120.623 | −2.442 |  |
| F 11 | −2.40 | −123.313 | −120.680 | −2.632 | yes |
| F 12 | −2.34 | −123.445 | −120.902 | −2.543 | yes |
| Po 35 | −0.86 | −69.212 | −66.637 | −2.575 | yes |
| Po 36 | −0.84 | −69.248 | −66.675 | −2.572 | yes |
| Cs 28 | 0.00 | −78.719 | −76.127 | −2.592 | yes |
| Cs 29 | 0.00 | −78.829 | −76.228 | −2.601 | yes |
| Po 37 | 0.85 | −69.254 | −66.682 | −2.572 | yes |
| Po 38 | 0.86 | −69.205 | −66.628 | −2.577 | yes |
| F 13 | 2.37 | −123.446 | −120.897 | −2.549 | yes |
| F 14 | 2.38 | −123.296 | −120.696 | −2.600 | yes |
| F 15 | 2.59 | −123.049 | −120.617 | −2.432 |  |
| F 16 | 2.84 | −123.238 | −120.701 | −2.536 |  |
| F 17 | 2.84 | −122.899 | −120.294 | −2.605 |  |
| Cs 30 | 3.81 | −78.767 | −76.352 | −2.415 |  |
| F 18 | 3.89 | −123.298 | −120.843 | −2.456 |  |
| Po 40 | 4.05 | −71.660 | −69.112 | −2.548 |  |
| Cs 31 | 4.05 | −78.524 | −75.944 | −2.580 |  |
| Po 39 | 4.08 | −71.705 | −69.180 | −2.525 |  |
| F 19 | 4.19 | −122.977 | −120.319 | −2.658 |  |
| F 20 | 5.17 | −123.602 | −121.035 | −2.567 |  |
| F 22 | 5.38 | −122.924 | −120.410 | −2.514 |  |
| F 21 | 5.51 | −122.740 | −120.154 | −2.586 |  |
| F 24 | 5.53 | −123.196 | −120.665 | −2.531 |  |
| F 23 | 5.58 | −123.161 | −120.589 | −2.572 |  |
| Cs 32 | 7.13 | −79.120 | −75.733 | −3.387 |  |

The 10 inner atoms' mean shift is −2.581 eV, with a scatter of 0.025 about a slope that, if it went on, would drop 0.02 eV from the middle to a side.

So the crystal's valence top lies at 1.900 + (−2.581) = −0.681 eV on the slab's zero. The ionisation energy is 2.250 − (−0.681) = 2.931 eV, as the mean of 2.92 below and 2.95 above. The electron affinity is that less the gap, 2.931 − 0.673 = 2.258 eV.

To test the mesh, the slab's starting geometry is run on 3×3×1 and on 4×4×1. The cores' potentials and the planar averages, on each in turn:

```
 average (electrostatic) potential at core
       1-122.7931       2-123.1989       3-123.1329       4-122.6578       5-123.5975
       6-123.0039       7-123.2523       8-122.9255       9-123.2443      10-122.9775
      11-123.2620      12-123.3309      13-123.3809      14-123.1971      15-122.9471
      16-123.1952      17-122.8733      18-123.2423      19-122.9437      20-123.5876
      21-122.6768      22-122.7864      23-123.0982      24-123.1556      25 -79.1894
      26 -78.3872      27 -78.6780      28 -78.6587      29 -78.7666      30 -78.6033
      31 -78.4740      32 -79.1678      33 -71.6243      34 -71.6848      35 -69.1190
      36 -69.1441      37 -69.1549      38 -69.1036      39 -71.6574      40 -71.6019

−14.02 2.177; −12.52 2.176; −11.02 2.175; −9.52 2.169; −8.02 1.426; −6.52 1.936; −5.02 −2.170; −3.52 −6.041; −2.02 1.403; −0.52 −5.317; 0.98 −2.615; 2.48 −1.651; 3.98 −9.097; 5.48 −2.449; 6.98 0.515; 8.48 2.068; 9.98 2.222; 11.48 2.224; 12.98 2.226; 14.48 2.227

 average (electrostatic) potential at core
       1-122.7913       2-123.1972       3-123.1314       4-122.6557       5-123.5962
       6-123.0030       7-123.2519       8-122.9261       9-123.2452      10-122.9780
      11-123.2634      12-123.3329      13-123.3830      14-123.1995      15-122.9484
      16-123.1968      17-122.8747      18-123.2424      19-122.9435      20-123.5871
      21-122.6757      22-122.7856      23-123.0973      24-123.1547      25 -79.1849
      26 -78.3862      27 -78.6782      28 -78.6645      29 -78.7726      30 -78.6042
      31 -78.4740      32 -79.1645      33 -71.6233      34 -71.6842      35 -69.1249
      36 -69.1503      37 -69.1609      38 -69.1093      39 -71.6576      40 -71.6019

−14.02 2.176; −12.52 2.176; −11.02 2.176; −9.52 2.173; −8.02 1.431; −6.52 1.940; −5.02 −2.168; −3.52 −6.041; −2.02 1.400; −0.52 −5.322; 0.98 −2.620; 2.48 −1.654; 3.98 −9.097; 5.48 −2.447; 6.98 0.519; 8.48 2.071; 9.98 2.223; 11.48 2.224; 12.98 2.224; 14.48 2.223
```

The vacuum level less the inner cores' mean is 2.202 − (−92.712) = 94.914 eV on the first, and 2.200 − (−92.716) = 94.916 on the second.

At each point of the relaxation the driver returned the mean vacuum level and the held cores' mean potential, in eV.

| Point | Vacuum | Cores | Difference |
| --- | --- | --- | --- |
| 1 | 2.202 | −92.712 | 94.914 |
| 2 | 2.247 | −92.800 | 95.047 |
| 3 | 2.250 | −92.796 | 95.046 |

For both energies the error in eV is 0.025 for the inner cores' scatter, 0.018 for the field inside, 0.001 for the last step of the relaxation and 0.002 for the mesh, which combine as √(0.025² + 0.018² + 0.001² + 0.002²) = 0.031. The slab's highest filled level lies 0.01 eV above the crystal's valence top. Within the atoms' spheres it is 90% Po p, 3% Cs p and 3% F p, with under 1% on the 30% of the atoms that lie within 2.5 Å of the outermost. The slab's lowest empty level lies 0.02 eV above the crystal's conduction bottom. Within the atoms' spheres it is 75% Po p, 8% Po s and 6% F p, with 1% on the 30% of the atoms that lie within 2.5 Å of the outermost.

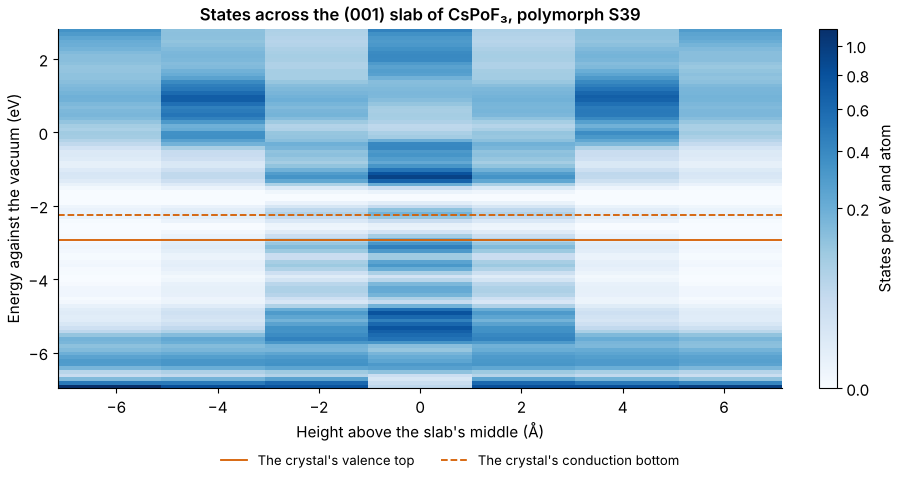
The density of states in slices across the (001) slab in r²SCAN+rVV10, counting only what lies within the atoms' spheres, with each atom shared between its two nearest slices. It comes from a 3×3×1 mesh with each level broadened by a Gaussian of 0.1 eV, so edges are blurred and a wide band can show false dips. The colour scale is stretched at its low end, so that faint states show.

These are the states per eV and atom near the edges, by slices of height in Å. Energies are in eV from the crystal's valence top.

| Energy | −7.2 to −5.1 | −5.1 to −3.1 | −3.1 to −1.0 | −1.0 to 1.0 | 1.0 to 3.1 | 3.1 to 5.1 | 5.1 to 7.2 |
| --- | --- | --- | --- | --- | --- | --- | --- |
| −2.39 | 0.023 | 0.040 | 0.344 | 0.766 | 0.348 | 0.040 | 0.023 |
| −2.19 | 0.005 | 0.013 | 0.178 | 0.445 | 0.180 | 0.013 | 0.005 |
| −1.99 | 0.006 | 0.022 | 0.295 | 0.783 | 0.298 | 0.022 | 0.006 |
| −1.79 | 0.002 | 0.005 | 0.065 | 0.178 | 0.066 | 0.005 | 0.002 |
| −1.59 | 0.000 | 0.001 | 0.022 | 0.070 | 0.023 | 0.001 | 0.000 |
| −1.39 | 0.000 | 0.003 | 0.068 | 0.217 | 0.070 | 0.003 | 0.000 |
| −1.19 | 0.000 | 0.002 | 0.049 | 0.159 | 0.050 | 0.002 | 0.000 |
| −0.99 | 0.000 | 0.000 | 0.005 | 0.018 | 0.006 | 0.000 | 0.000 |
| −0.79 | 0.000 | 0.002 | 0.065 | 0.205 | 0.065 | 0.002 | 0.000 |
| −0.59 | 0.000 | 0.003 | 0.079 | 0.250 | 0.079 | 0.003 | 0.000 |
| −0.39 | 0.000 | 0.001 | 0.030 | 0.094 | 0.030 | 0.001 | 0.000 |
| −0.19 | 0.000 | 0.006 | 0.145 | 0.454 | 0.147 | 0.006 | 0.000 |
| 0.01 | 0.000 | 0.003 | 0.060 | 0.186 | 0.061 | 0.003 | 0.000 |
| 0.21 | 0.000 | 0.000 | 0.006 | 0.018 | 0.006 | 0.000 | 0.000 |
| 0.41 | 0.000 | 0.000 | 0.001 | 0.003 | 0.001 | 0.000 | 0.000 |
| 0.61 | 0.001 | 0.004 | 0.038 | 0.108 | 0.038 | 0.004 | 0.001 |
| 0.81 | 0.001 | 0.004 | 0.043 | 0.123 | 0.044 | 0.004 | 0.001 |
| 1.01 | 0.000 | 0.000 | 0.001 | 0.004 | 0.002 | 0.000 | 0.000 |
| 1.21 | 0.000 | 0.000 | 0.000 | 0.000 | 0.000 | 0.000 | 0.000 |
| 1.41 | 0.000 | 0.001 | 0.009 | 0.027 | 0.010 | 0.001 | 0.000 |
| 1.61 | 0.006 | 0.024 | 0.229 | 0.642 | 0.232 | 0.023 | 0.005 |
| 1.81 | 0.012 | 0.042 | 0.282 | 0.790 | 0.285 | 0.043 | 0.012 |
| 2.01 | 0.002 | 0.010 | 0.116 | 0.325 | 0.118 | 0.010 | 0.003 |
| 2.21 | 0.007 | 0.024 | 0.108 | 0.281 | 0.109 | 0.023 | 0.006 |
| 2.41 | 0.008 | 0.033 | 0.120 | 0.305 | 0.119 | 0.029 | 0.007 |
| 2.61 | 0.042 | 0.182 | 0.192 | 0.405 | 0.187 | 0.158 | 0.037 |
| 2.81 | 0.086 | 0.358 | 0.114 | 0.089 | 0.105 | 0.316 | 0.075 |
| 3.01 | 0.073 | 0.211 | 0.067 | 0.048 | 0.076 | 0.252 | 0.076 |

## The (010) face

The slab has 80 atoms in 2 repeats of the crystal, and as cut is 17.2 Å thick. No thicker one was run in DFT.

This is VASP's electrostatic energy of an electron, averaged over planes, on the slab's own zero. Each pair is a height above the slab's middle in Å and the energy in eV.

```
−16.31 2.548; −15.81 2.548; −15.31 2.548; −14.81 2.548; −14.31 2.548; −13.81 2.548; −13.31 2.547; −12.81 2.547; −12.31 2.547; −11.81 2.547; −11.31 2.546; −10.81 2.541; −10.31 2.514; −9.81 2.359; −9.31 1.660; −8.81 0.208; −8.31 −1.073; −7.81 −1.510; −7.31 −2.605; −6.81 −2.762; −6.31 −2.795; −5.81 −2.688; −5.31 −3.630; −4.81 −3.053; −4.31 −3.644; −3.81 −3.850; −3.31 −3.734; −2.81 −3.459; −2.31 −2.771; −1.81 −3.356; −1.31 −2.959; −0.81 −2.693; −0.31 −3.039; 0.19 −3.085; 0.69 −2.875; 1.19 −2.821; 1.69 −2.962; 2.19 −3.179; 2.69 −2.567; 3.19 −2.952; 3.69 −3.221; 4.19 −4.134; 4.69 −3.245; 5.19 −2.370; 5.69 −2.000; 6.19 −3.321; 6.69 −2.859; 7.19 −0.953; 7.69 −0.064; 8.19 0.969; 8.69 1.864; 9.19 3.018; 9.69 3.209; 10.19 3.237; 10.69 3.242; 11.19 3.244; 11.69 3.244; 12.19 3.245; 12.69 3.246; 13.19 3.246; 13.69 3.246; 14.19 3.247; 14.69 3.247; 15.19 3.247; 15.69 3.247; 16.19 3.248
```

The vacuum level, read 1.5 Å from the cell's edge, is 2.548 eV below the slab and 3.247 above it. It changes by 0.000 eV over the next 0.7 Å inward.

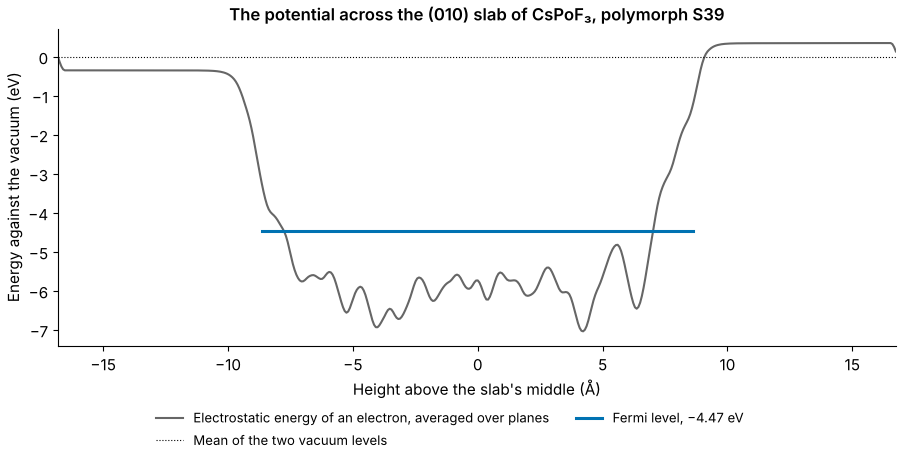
The potential across the (010) slab in r²SCAN+rVV10, with its Fermi level. The step at the cell's edge is the dipole correction.

At each point of the relaxation the driver returned the mean vacuum level and the held cores' mean potential, in eV.

| Point | Vacuum | Cores | Difference |
| --- | --- | --- | --- |
| 1 | 2.917 | −106.005 | 108.922 |
| 2 | 2.925 | −105.993 | 108.918 |
| 3 | 2.898 | −105.962 | 108.860 |

```
 E-fermi :  -1.5763     XC(G=0):  -4.5154     alpha+bet : -4.5949
```

The slab's Fermi level is −1.576 eV, so its work function is 4.12 and 4.82 eV below and above. The crystal has a gap and this slab has none, so the face's own states hold the Fermi level, and it gives no band edges.

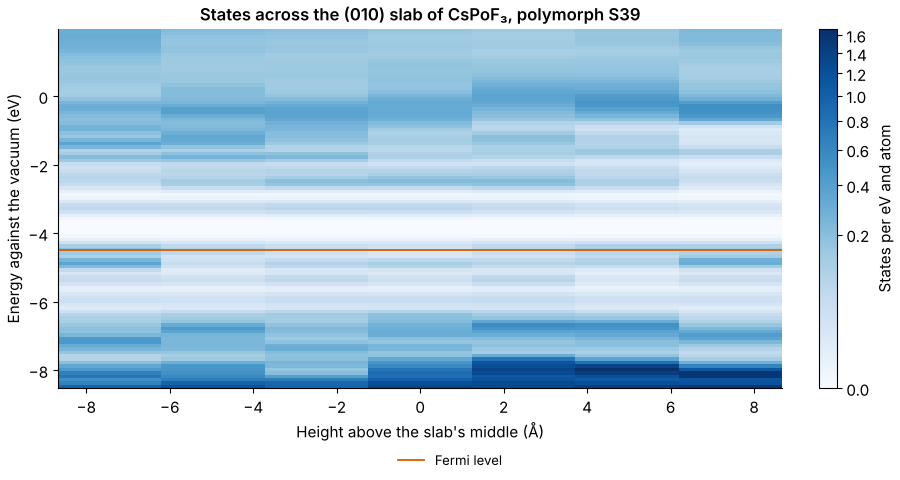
The density of states in slices across the (010) slab in r²SCAN+rVV10, counting only what lies within the atoms' spheres, with each atom shared between its two nearest slices. It comes from a 3×2×1 mesh with each level broadened by a Gaussian of 0.1 eV, so edges are blurred and a wide band can show false dips. The colour scale is stretched at its low end, so that faint states show.

## The (1 0 −1) face

The slab has 80 atoms in 2 repeats of the crystal, and as cut is 14.7 Å thick. No thicker one was run in DFT.

This is VASP's electrostatic energy of an electron, averaged over planes, on the slab's own zero. Each pair is a height above the slab's middle in Å and the energy in eV.

```
−15.06 1.778; −14.56 1.778; −14.06 1.778; −13.56 1.779; −13.06 1.779; −12.56 1.779; −12.06 1.780; −11.56 1.780; −11.06 1.780; −10.56 1.779; −10.06 1.777; −9.56 1.770; −9.06 1.748; −8.56 1.673; −8.06 1.410; −7.56 0.540; −7.06 −0.652; −6.56 −1.634; −6.06 −3.703; −5.56 −5.946; −5.06 −5.215; −4.56 −2.248; −4.06 −0.467; −3.56 −2.583; −3.06 −3.855; −2.56 −5.144; −2.06 −7.881; −1.56 −7.381; −1.06 −4.447; −0.56 −3.228; −0.06 −1.055; 0.44 0.288; 0.94 −1.731; 1.44 −4.623; 1.94 −5.247; 2.44 −2.736; 2.94 0.120; 3.44 −0.257; 3.94 −0.759; 4.44 −1.662; 4.94 −4.443; 5.44 −5.634; 5.94 −4.784; 6.44 −5.607; 6.94 −1.547; 7.44 2.404; 7.94 3.829; 8.44 4.050; 8.94 4.082; 9.44 4.085; 9.94 4.084; 10.44 4.082; 10.94 4.080; 11.44 4.078; 11.94 4.076; 12.44 4.075; 12.94 4.073; 13.44 4.072; 13.94 4.071; 14.44 4.071; 14.94 4.070
```

The vacuum level, read 1.5 Å from the cell's edge, is 1.778 eV below the slab and 4.071 above it. It changes by 0.001 eV over the next 0.7 Å inward.

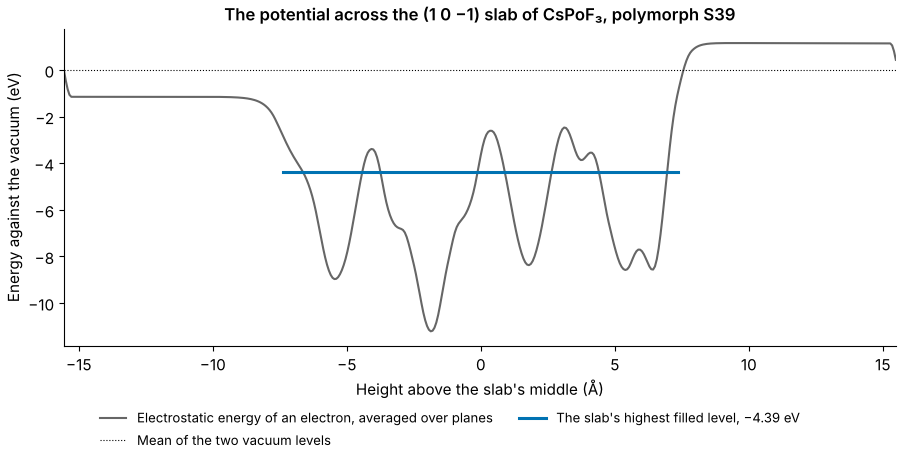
The potential across the (1 0 −1) slab in r²SCAN+rVV10, with the slab's own highest filled level. The step at the cell's edge is the dipole correction.

VASP printed the potential at each atom's core, and the levels at the k-points of the slab's highest filled one and its lowest empty one:

```
 average (electrostatic) potential at core
       1-121.7323       2-124.3360       3-123.9452       4-124.5926       5-124.3731
       6-124.5651       7-124.1893       8-123.9993       9-124.7864      10-124.3491
      11-124.0975      12-124.5282      13-124.5684      14-124.4713      15-124.2085
      16-124.1733      17-123.9009      18-124.5824      19-123.9097      20-123.8223
      21-124.1667      22-124.3369      23-124.2705      24-123.6170      25-124.1115
      26-122.5331      27-122.0572      28-122.5754      29-124.3149      30-123.6702
      31-122.0864      32-123.6155      33-122.8782      34-123.2369      35-122.8741
      36-122.9084      37-122.9909      38-123.8814      39-123.9078      40-122.6217
      41-122.4912      42-123.5677      43-122.5179      44-122.6491      45-122.4534
      46-122.6714      47-123.2544      48-123.4140      49 -80.0961      50 -80.1500
      51 -80.8419      52 -80.3665      53 -79.0106      54 -79.9982      55 -79.8875
      56 -79.2021      57 -79.1102      58 -79.4763      59 -78.9357      60 -78.3683
      61 -78.4489      62 -78.6398      63 -78.3304      64 -78.4337      65 -70.2513
      66 -70.2370      67 -70.4742      68 -70.5620      69 -72.9335      70 -72.8904
      71 -72.7652      72 -72.8375      73 -69.9307      74 -69.9387      75 -70.0568
      76 -70.0695      77 -71.2608      78 -71.2068      79 -72.1007      80 -71.9224

 k-point     2 :       0.3333    0.0000    0.0000
  band No.  band energies     occupation 
    382      -2.1494      2.00000
    383      -1.9408      2.00000
    384      -1.4697      1.99976
    385      -0.6276      0.00000
    386      -0.5082      0.00000
    387      -0.3049      0.00000

 k-point     1 :       0.0000    0.0000    0.0000
  band No.  band energies     occupation 
    382      -2.5422      2.00000
    383      -2.0525      2.00000
    384      -1.5337      2.00000
    385      -1.3179      0.00049
    386      -0.5271      0.00000
    387      -0.0776      0.00000
```

The potential at each atom's core, in eV, is compared with that at the same site of the crystal. The atoms marked as inner give the shift between the two zeros, and the others show how far the face's influence reaches.

| Atom | Height (Å) | In the slab | In the crystal | Shift | Inner |
| --- | --- | --- | --- | --- | --- |
| Po 65 | −6.72 | −70.251 | −66.682 | −3.569 |  |
| Po 66 | −6.70 | −70.237 | −66.628 | −3.609 |  |
| F 1 | −5.75 | −121.732 | −120.135 | −1.597 |  |
| Cs 50 | −5.57 | −80.150 | −76.422 | −3.728 |  |
| Cs 49 | −5.56 | −80.096 | −75.868 | −4.228 |  |
| Cs 52 | −5.24 | −80.367 | −75.944 | −4.422 |  |
| Cs 51 | −5.17 | −80.842 | −76.352 | −4.490 |  |
| Po 67 | −4.98 | −70.474 | −66.637 | −3.837 |  |
| Po 68 | −4.84 | −70.562 | −66.675 | −3.886 |  |
| F 2 | −3.83 | −124.336 | −120.589 | −3.747 |  |
| F 3 | −3.72 | −123.945 | −120.154 | −3.791 |  |
| F 7 | −3.43 | −124.189 | −120.294 | −3.895 |  |
| F 4 | −3.42 | −124.593 | −120.701 | −3.891 |  |
| F 5 | −3.39 | −124.373 | −120.680 | −3.693 |  |
| F 6 | −3.38 | −124.565 | −120.902 | −3.663 |  |
| F 8 | −3.24 | −123.999 | −120.333 | −3.666 |  |
| F 9 | −3.09 | −124.786 | −121.035 | −3.751 |  |
| F 10 | −2.85 | −124.349 | −120.673 | −3.676 |  |
| F 11 | −2.83 | −124.097 | −120.390 | −3.707 |  |
| Cs 53 | −2.82 | −79.011 | −75.733 | −3.277 |  |
| F 12 | −2.26 | −124.528 | −120.617 | −3.911 | yes |
| Po 69 | −2.05 | −72.933 | −69.180 | −3.753 | yes |
| Po 70 | −2.03 | −72.890 | −69.112 | −3.778 | yes |
| F 13 | −1.88 | −124.568 | −120.843 | −3.726 | yes |
| Cs 54 | −1.88 | −79.998 | −76.228 | −3.770 | yes |
| Cs 55 | −1.86 | −79.888 | −76.127 | −3.760 | yes |
| F 14 | −1.84 | −124.471 | −120.847 | −3.624 | yes |
| Po 71 | −1.72 | −72.765 | −69.121 | −3.644 | yes |
| Po 72 | −1.68 | −72.838 | −69.193 | −3.644 | yes |
| F 15 | −1.50 | −124.209 | −120.623 | −3.585 | yes |
| Cs 56 | −1.09 | −79.202 | −75.725 | −3.477 | yes |
| F 16 | −0.94 | −124.173 | −120.665 | −3.508 | yes |
| F 17 | −0.91 | −123.901 | −120.410 | −3.491 | yes |
| F 18 | −0.69 | −124.582 | −121.053 | −3.529 | yes |
| F 19 | −0.50 | −123.910 | −120.319 | −3.591 | yes |
| F 20 | −0.39 | −123.822 | −120.280 | −3.542 | yes |
| F 21 | −0.38 | −124.167 | −120.696 | −3.471 | yes |
| F 22 | −0.35 | −124.337 | −120.897 | −3.440 | yes |
| F 23 | −0.32 | −124.270 | −120.725 | −3.546 | yes |
| F 24 | −0.03 | −123.617 | −120.135 | −3.482 | yes |
| F 25 | 0.03 | −124.112 | −120.611 | −3.500 | yes |
| Po 73 | 1.00 | −69.931 | −66.682 | −3.249 | yes |
| Po 74 | 1.10 | −69.939 | −66.628 | −3.311 | yes |
| Cs 57 | 1.64 | −79.110 | −75.868 | −3.242 | yes |
| Cs 58 | 1.67 | −79.476 | −76.422 | −3.054 | yes |
| Cs 59 | 1.91 | −78.936 | −76.352 | −2.584 | yes |
| Cs 60 | 1.97 | −78.368 | −75.944 | −2.424 | yes |
| Po 75 | 2.51 | −70.057 | −66.637 | −3.420 | yes |
| Po 76 | 2.58 | −70.070 | −66.675 | −3.394 | yes |
| F 26 | 3.44 | −122.533 | −120.589 | −1.944 |  |
| F 27 | 3.55 | −122.057 | −120.154 | −1.903 |  |
| F 30 | 3.68 | −123.670 | −120.902 | −2.769 |  |
| F 29 | 3.68 | −124.315 | −120.680 | −3.634 |  |
| F 28 | 3.81 | −122.575 | −120.701 | −1.874 |  |
| F 31 | 3.91 | −122.086 | −120.294 | −1.793 |  |
| F 32 | 4.00 | −123.615 | −120.333 | −3.282 |  |
| F 33 | 4.29 | −122.878 | −121.035 | −1.843 |  |
| F 34 | 4.50 | −123.237 | −120.673 | −2.564 |  |
| F 36 | 4.73 | −122.908 | −120.617 | −2.291 |  |
| F 35 | 4.83 | −122.874 | −120.390 | −2.484 |  |
| Cs 61 | 4.83 | −78.449 | −75.733 | −2.716 |  |
| F 38 | 5.14 | −123.881 | −120.847 | −3.034 |  |
| Po 77 | 5.24 | −71.261 | −69.180 | −2.081 |  |
| Po 78 | 5.28 | −71.207 | −69.112 | −2.095 |  |
| F 37 | 5.42 | −122.991 | −120.843 | −2.148 |  |
| F 39 | 5.42 | −123.908 | −120.623 | −3.285 |  |
| Po 79 | 5.48 | −72.101 | −69.121 | −2.980 |  |
| Po 80 | 5.64 | −71.922 | −69.193 | −2.729 |  |
| Cs 63 | 5.92 | −78.330 | −76.127 | −2.203 |  |
| F 40 | 6.25 | −122.622 | −120.665 | −1.956 |  |
| Cs 64 | 6.26 | −78.434 | −75.725 | −2.709 |  |
| F 41 | 6.30 | −122.491 | −120.410 | −2.081 |  |
| F 44 | 6.46 | −122.649 | −120.280 | −2.369 |  |
| F 47 | 6.55 | −123.254 | −120.725 | −2.530 |  |
| F 42 | 6.66 | −123.568 | −121.053 | −2.515 |  |
| F 46 | 6.68 | −122.671 | −120.897 | −1.775 |  |
| F 43 | 6.68 | −122.518 | −120.319 | −2.199 |  |
| F 45 | 6.75 | −122.453 | −120.696 | −1.758 |  |
| Cs 62 | 6.76 | −78.640 | −76.228 | −2.412 |  |
| F 48 | 7.22 | −123.414 | −120.611 | −2.803 |  |

The 29 inner atoms' mean shift is −3.464 eV, with a scatter of 0.200 about a slope that, if it went on, would drop 1.22 eV from the middle to a side.

No band edges are taken from this face, since its two sides differ, and its middle holds a field of about 0.2 V/Å, in a slab 15 Å thick. Its own highest filled level lies 3.25 and 5.54 eV under the vacuum below and above.

## The hybrid's correction

A semilocal functional usually puts a crystal's filled levels too high and its gap too narrow. The effect of the hybrid HSE06 is found on a thin slab of 40 atoms cut on (001) and relaxed in PET-MAD, and on the crystal. Each is run in both functionals at one geometry, cutoff (500 eV) and mesh, so that those errors cancel. The slab gives the move of the valence top against the vacuum, and the crystal the change of the gap.

The thin slab in r²SCAN+rVV10, with its cycles, its levels at the two edges and its planar average:

```
       N       E                     dE             d eps       ncg     rms          rms(c)
DAV:   1    -0.843013232918E+03   -0.84301E+03   -0.70019E+00  1245   0.152E+01    0.396E+00
DAV:   2    -0.843022743204E+03   -0.95103E-02   -0.72711E-01  1695   0.408E+00    0.370E+00
DAV:   3    -0.842974167666E+03    0.48576E-01   -0.32732E-01  1800   0.346E+00    0.188E+00
DAV:   4    -0.842991639442E+03   -0.17472E-01   -0.95059E-02  1635   0.113E+00    0.147E+00
DAV:   5    -0.842969214640E+03    0.22425E-01   -0.12328E-01  1635   0.211E+00    0.451E-01
DAV:   6    -0.842969399480E+03   -0.18484E-03   -0.77981E-03  1605   0.363E-01    0.307E-01
DAV:   7    -0.842968919349E+03    0.48013E-03   -0.91943E-04  1530   0.191E-01    0.133E-01
DAV:   8    -0.842968868342E+03    0.51007E-04   -0.59888E-04  1635   0.106E-01    0.451E-02
DAV:   9    -0.842968849173E+03    0.19170E-04   -0.21255E-04  1320   0.103E-01    0.410E-02
DAV:  10    -0.842968790911E+03    0.58262E-04   -0.11216E-04  1260   0.674E-02    0.189E-02
DAV:  11    -0.842968811636E+03   -0.20725E-04   -0.23716E-05   750   0.378E-02    0.153E-02
DAV:  12    -0.842968788231E+03    0.23405E-04   -0.13258E-04  1245   0.504E-02    0.195E-02
DAV:  13    -0.842968801372E+03   -0.13141E-04   -0.24876E-05   885   0.283E-02    0.149E-02
DAV:  14    -0.842968820441E+03   -0.19069E-04   -0.71275E-06   690   0.221E-02    0.109E-02
DAV:  15    -0.842968814908E+03    0.55332E-05   -0.63817E-05  1185   0.312E-02
   1 F= -.84296881E+03 E0= -.84296881E+03  d E =-.432954E-22

 k-point     2 :       0.5000    0.0000    0.0000
  band No.  band energies     occupation 
    190      -2.0240      2.00000
    191      -1.7979      2.00000
    192      -0.4856      2.00000
    193       0.1053      0.00000
    194       1.3913      0.00000
    195       1.6418      0.00000

−15.02 2.174; −14.52 2.174; −14.02 2.174; −13.52 2.173; −13.02 2.172; −12.52 2.172; −12.02 2.171; −11.52 2.170; −11.02 2.170; −10.52 2.169; −10.02 2.169; −9.52 2.166; −9.02 2.148; −8.52 2.038; −8.02 1.426; −7.52 0.292; −7.02 0.370; −6.52 1.938; −6.02 2.320; −5.52 −2.072; −5.02 −2.167; −4.52 −5.611; −4.02 −8.809; −3.52 −6.038; −3.02 −2.317; −2.52 −1.799; −2.02 1.405; −1.52 0.476; −1.02 −2.351; −0.52 −5.305; −0.02 −6.639; 0.48 −5.495; 0.98 −2.601; 1.48 0.223; 1.98 1.624; 2.48 −1.651; 2.98 −2.241; 3.48 −5.292; 3.98 −9.093; 4.48 −5.915; 4.98 −2.020; 5.48 −2.447; 5.98 2.022; 6.48 2.132; 6.98 0.516; 7.48 0.285; 7.98 1.376; 8.48 2.065; 8.98 2.193; 9.48 2.214; 9.98 2.217; 10.48 2.218; 10.98 2.218; 11.48 2.219; 11.98 2.219; 12.48 2.220; 12.98 2.221; 13.48 2.221; 13.98 2.222; 14.48 2.223; 14.98 2.223
```

The crystal in r²SCAN+rVV10:

```
       N       E                     dE             d eps       ncg     rms          rms(c)
DAV:   1    -0.844901506000E+03   -0.84490E+03   -0.70277E+00  2475   0.154E+01    0.400E+00
DAV:   2    -0.844854283904E+03    0.47222E-01   -0.66350E-01  3360   0.490E+00    0.279E+00
DAV:   3    -0.844846303942E+03    0.79800E-02   -0.19038E-01  3450   0.228E+00    0.107E+00
DAV:   4    -0.844841707409E+03    0.45965E-02   -0.59087E-02  3345   0.153E+00    0.766E-01
DAV:   5    -0.844841324775E+03    0.38263E-03   -0.40167E-03  3405   0.411E-01    0.323E-01
DAV:   6    -0.844841461007E+03   -0.13623E-03   -0.83108E-04  3285   0.143E-01    0.140E-01
DAV:   7    -0.844841519167E+03   -0.58160E-04   -0.29121E-04  3060   0.105E-01    0.197E-02
DAV:   8    -0.844841476016E+03    0.43151E-04   -0.51716E-05  2205   0.416E-02    0.116E-02
DAV:   9    -0.844841463851E+03    0.12165E-04   -0.86178E-06  1395   0.240E-02    0.604E-03
DAV:  10    -0.844841462220E+03    0.16304E-05   -0.44006E-06  1410   0.180E-02
   1 F= -.84484146E+03 E0= -.84484146E+03  d E =-.124163E-38

 k-point     2 :       0.3333    0.0000    0.0000
  band No.  band energies     occupation 
    190       0.4521      2.00000
    191       0.6386      2.00000
    192       1.9053      2.00000
    193       2.5795      0.00000
    194       3.8801      0.00000
    195       4.1138      0.00000
```

The thin slab in HSE06, with its cycles, its levels at the two edges and its planar average:

```
       N       E                     dE             d eps       ncg     rms          rms(c)
DAV:   1    -0.219089953903E+03   -0.21909E+03   -0.88552E+00  1305   0.182E+01    0.341E+01
DAV:   2    -0.219223631167E+03   -0.13368E+00   -0.13252E+00  1665   0.549E+00    0.308E+01
DAV:   3    -0.220373535643E+03   -0.11499E+01   -0.68910E+00  1770   0.157E+01    0.378E+01
DAV:   4    -0.219083647318E+03    0.12899E+01   -0.16492E+00  1710   0.918E+00    0.341E+00
DAV:   5    -0.219294702541E+03   -0.21106E+00   -0.10772E-01  1680   0.199E+00    0.386E+00
DAV:   6    -0.219067360985E+03    0.22734E+00   -0.15477E+00  1680   0.676E+00    0.935E-01
DAV:   7    -0.219114623227E+03   -0.47262E-01   -0.12068E-01  1605   0.144E+00    0.249E+00
DAV:   8    -0.219107103913E+03    0.75193E-02   -0.75648E-03  1680   0.520E-01    0.196E+00
DAV:   9    -0.219103293560E+03    0.38104E-02   -0.27684E-02  1770   0.800E-01    0.113E+00
DAV:  10    -0.219104645564E+03   -0.13520E-02   -0.36794E-03  1650   0.488E-01    0.601E-01
DAV:  11    -0.219104744465E+03   -0.98901E-04   -0.55937E-04  1710   0.852E-02    0.306E-01
DAV:  12    -0.219104505861E+03    0.23860E-03   -0.10324E-04  1515   0.787E-02    0.252E-01
DAV:  13    -0.219104198470E+03    0.30739E-03   -0.26293E-03  1635   0.281E-01    0.348E-02
DAV:  14    -0.219104349827E+03   -0.15136E-03   -0.45577E-04  1545   0.740E-02    0.672E-02
DAV:  15    -0.219104335768E+03    0.14059E-04   -0.13668E-05   825   0.248E-02    0.572E-02
DAV:  16    -0.219104309856E+03    0.25912E-04   -0.51719E-05  1350   0.349E-02    0.406E-02
DAV:  17    -0.219104316978E+03   -0.71215E-05   -0.95355E-06   855   0.154E-02    0.299E-02
DAV:  18    -0.219104342044E+03   -0.25066E-04   -0.60142E-05  1170   0.338E-02    0.110E-02
DAV:  19    -0.219104359787E+03   -0.17743E-04   -0.45346E-05  1410   0.251E-02    0.174E-02
DAV:  20    -0.219104362262E+03   -0.24753E-05   -0.22515E-06   765   0.102E-02
   1 F= -.21910436E+03 E0= -.21910436E+03  d E =-.325692E-66

 k-point     2 :       0.5000    0.0000    0.0000
  band No.  band energies     occupation 
    190      -2.3909      2.00000
    191      -2.1618      2.00000
    192      -0.8136      2.00000
    193       0.3276      0.00000
    194       1.6728      0.00000
    195       1.8742      0.00000

−15.02 2.180; −14.52 2.180; −14.02 2.180; −13.52 2.180; −13.02 2.180; −12.52 2.180; −12.02 2.180; −11.52 2.180; −11.02 2.180; −10.52 2.179; −10.02 2.178; −9.52 2.174; −9.02 2.155; −8.52 2.044; −8.02 1.434; −7.52 0.302; −7.02 0.380; −6.52 1.950; −6.02 2.330; −5.52 −2.069; −5.02 −2.172; −4.52 −5.626; −4.02 −8.832; −3.52 −6.062; −3.02 −2.336; −2.52 −1.821; −2.02 1.375; −1.52 0.440; −1.02 −2.372; −0.52 −5.304; −0.02 −6.634; 0.48 −5.493; 0.98 −2.620; 1.48 0.187; 1.98 1.594; 2.48 −1.673; 2.98 −2.259; 3.48 −5.314; 3.98 −9.116; 4.48 −5.931; 4.98 −2.026; 5.48 −2.444; 5.98 2.035; 6.48 2.146; 6.98 0.528; 7.48 0.297; 7.98 1.387; 8.48 2.073; 8.98 2.202; 9.48 2.224; 9.98 2.228; 10.48 2.229; 10.98 2.230; 11.48 2.230; 11.98 2.230; 12.48 2.231; 12.98 2.231; 13.48 2.231; 13.98 2.231; 14.48 2.231; 14.98 2.231
```

The crystal in HSE06:

```
       N       E                     dE             d eps       ncg     rms          rms(c)
DAV:   1    -0.220041409387E+03   -0.22004E+03   -0.85644E+00  2472   0.191E+01    0.354E+01
DAV:   2    -0.220193621228E+03   -0.15221E+00   -0.14403E+00  3132   0.568E+00    0.313E+01
DAV:   3    -0.221083831069E+03   -0.89021E+00   -0.55679E+00  3336   0.148E+01    0.330E+01
DAV:   4    -0.220169753033E+03    0.91408E+00   -0.99147E-01  3240   0.738E+00    0.597E+00
DAV:   5    -0.220303384283E+03   -0.13363E+00   -0.58145E-02  3300   0.141E+00    0.412E+00
DAV:   6    -0.220023162121E+03    0.28022E+00   -0.13406E+00  3072   0.658E+00    0.163E+00
DAV:   7    -0.220083436863E+03   -0.60275E-01   -0.15748E-01  3084   0.137E+00    0.216E+00
DAV:   8    -0.220077940326E+03    0.54965E-02   -0.67386E-03  3192   0.524E-01    0.185E+00
DAV:   9    -0.220076385306E+03    0.15550E-02   -0.51883E-02  3216   0.122E+00    0.665E-01
DAV:  10    -0.220075242865E+03    0.11424E-02   -0.11219E-02  3132   0.795E-01    0.604E-01
DAV:  11    -0.220076368936E+03   -0.11261E-02   -0.43999E-03  3228   0.244E-01    0.538E-01
DAV:  12    -0.220075345907E+03    0.10230E-02   -0.13463E-03  3024   0.257E-01    0.323E-01
DAV:  13    -0.220075394466E+03   -0.48559E-04   -0.33082E-03  3264   0.293E-01    0.154E-01
DAV:  14    -0.220075452801E+03   -0.58335E-04   -0.27647E-04  3036   0.739E-02    0.114E-01
DAV:  15    -0.220075436092E+03    0.16709E-04   -0.73292E-06  1464   0.186E-02    0.108E-01
DAV:  16    -0.220075502897E+03   -0.66806E-04   -0.41881E-05  2208   0.343E-02    0.125E-01
DAV:  17    -0.220075380443E+03    0.12245E-03   -0.75008E-05  2208   0.650E-02    0.844E-02
DAV:  18    -0.220075322065E+03    0.58378E-04   -0.18830E-04  2688   0.678E-02    0.411E-02
DAV:  19    -0.220075324613E+03   -0.25486E-05   -0.39190E-05  2376   0.286E-02
   1 F= -.22007532E+03 E0= -.22007532E+03  d E =-.399826-118

 k-point     2 :       0.3333    0.0000    0.0000
  band No.  band energies     occupation 
    190       0.1020      2.00000
    191       0.2920      2.00000
    192       1.5972      2.00000
    193       2.7773      0.00000
    194       4.1649      0.00000
    195       4.3609      0.00000
```

| eV | r²SCAN+rVV10 | HSE06 |
| --- | --- | --- |
| Slab (2×1×1): vacuum level | 2.198 | 2.205 |
| Slab: highest filled level | −0.486 | −0.814 |
| Slab: their difference | 2.684 | 3.019 |
| Crystal (3×2×1): highest filled level | 1.905 | 1.597 |
| Crystal: lowest empty level | 2.579 | 2.777 |
| Crystal: gap on that mesh | 0.674 | 1.180 |

HSE06 changes the ionisation energy by 3.019 − 2.684 = +0.335 eV, and the gap by +0.506 eV, to 1.18. The electron affinity therefore changes by −0.171 eV. These changes are applied to every face, which assumes that the thin slab's levels respond as the crystal's do. As a test, the thin slab's own gap goes from 0.591 to 1.142 eV, a change that differs from the crystal's by 0.045 eV. That is taken as the error of the shift, though it tests the gap and not the valence top alone.

## The alignment

| Face | Ionisation energy, r²SCAN+rVV10 (eV) | Electron affinity (eV) | Ionisation energy, shifted by HSE06 (eV) | Electron affinity (eV) |
| --- | --- | --- | --- | --- |
| (001) | 2.93 | 2.26 | 3.27 | 2.09 |

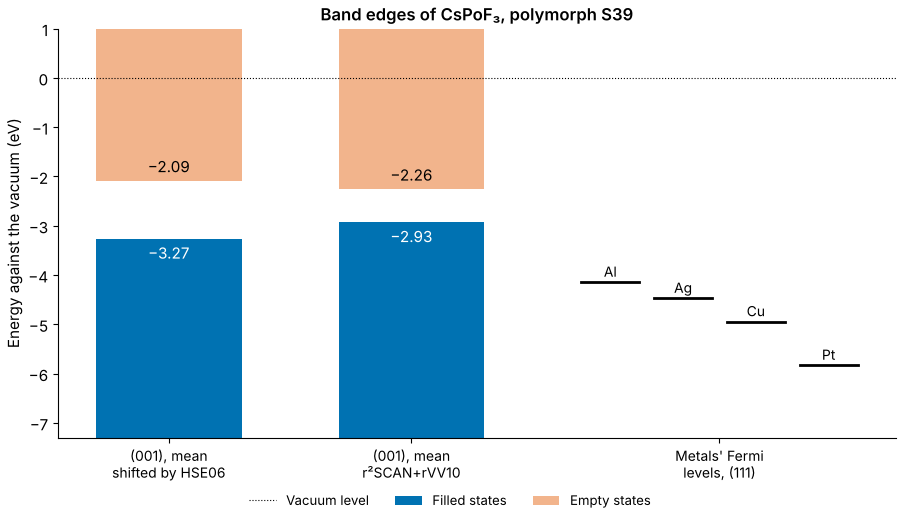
The band edges against the vacuum, face by face, beside the Fermi levels of metals as calculated in r²SCAN+rVV10. A mean is that of a slab's two unlike sides.

In r²SCAN+rVV10 the (001) slab has no state as much as 0.15 eV inside the crystal's gap, on its k-mesh.

By the Schottky–Mott rule a metal of work function Φ has a barrier of Φ less the affinity for electrons, and of the ionisation energy less Φ for holes. A negative barrier means that carriers spill in. Real interfaces have states of their own, which draw the barriers toward a common value. The metals' work functions come from (111) slabs, calculated in r²SCAN+rVV10 by the same method. For each, the Fermi level and the planar average were:

```
Al, 9 layers, 20×20×1 mesh

 E-fermi :   4.0038     XC(G=0):  -7.6679     alpha+bet : -9.9940

−14.64 8.146; −13.14 8.146; −11.64 8.032; −10.14 3.371; −8.64 −3.695; −7.14 −11.490; −5.64 3.044; −4.14 −6.661; −2.64 −9.401; −1.14 3.188; 0.36 −9.142; 1.86 −6.858; 3.36 3.047; 4.86 −11.383; 6.36 −4.547; 7.86 2.814; 9.36 −13.411; 10.86 7.278; 12.36 8.130; 13.86 8.147; 15.36 8.145
```

So Al has 8.146 − (4.004) = 4.14 eV.

```
Ag, 9 layers, 20×20×1 mesh

 E-fermi :   3.0705     XC(G=0):  -8.9833     alpha+bet : -6.3007

−15.12 7.538; −13.62 7.537; −12.12 7.489; −10.62 5.384; −9.12 −10.134; −7.62 −4.396; −6.12 2.654; −4.62 −13.264; −3.12 0.235; −1.62 −0.237; −0.12 −13.071; 1.38 2.918; 2.88 −5.026; 4.38 −9.917; 5.88 3.656; 7.38 −9.875; 8.88 −4.741; 10.38 3.585; 11.88 7.450; 13.38 7.536; 14.88 7.538
```

So Ag has 7.538 − (3.070) = 4.47 eV.

```
Cu, 10 layers, 22×22×1 mesh

 E-fermi :   1.7365     XC(G=0):  -9.4817     alpha+bet : -7.3724

−14.81 6.679; −13.31 6.674; −11.81 6.627; −10.31 4.255; −8.81 −5.879; −7.31 −8.695; −5.81 −1.137; −4.31 0.255; −2.81 −7.567; −1.31 −7.301; 0.19 0.661; 1.69 −1.623; 3.19 −9.003; 4.69 −5.147; 6.19 1.355; 7.69 −3.765; 9.19 −9.046; 10.69 5.743; 12.19 6.656; 13.69 6.675; 15.19 6.680
```

So Cu has 6.679 − (1.736) = 4.94 eV.

```
Pt, 9 layers, 20×20×1 mesh

 E-fermi :   4.3449     XC(G=0): -10.1580     alpha+bet : -9.2344

−14.69 10.172; −13.19 10.170; −11.69 10.127; −10.19 6.765; −8.69 −10.223; −7.19 −10.721; −5.69 3.965; −4.19 −12.144; −2.69 −10.215; −1.19 3.995; 0.31 −12.902; 1.81 −9.117; 3.31 3.831; 4.81 −13.684; 6.31 −8.427; 7.81 4.113; 9.31 −14.334; 10.81 9.616; 12.31 10.164; 13.81 10.171; 15.31 10.172
```

So Pt has 10.172 − (4.345) = 5.83 eV.

The barriers are those on (001), as the mean of its two sides, in the HSE06-shifted levels, whose ionisation energy is 3.27 eV and affinity 2.09 eV.

| Metal | Φ on (111) (eV) | Barrier for electrons (eV) | Barrier for holes (eV) |
| --- | --- | --- | --- |
| Al | 4.14 | 2.06 | −0.88 |
| Ag | 4.47 | 2.38 | −1.20 |
| Cu | 4.94 | 2.86 | −1.68 |
| Pt | 5.83 | 3.74 | −2.56 |

## Wall times

VASP, r²SCAN+rVV10: the crystal of 40 atoms on a 3×3×2 mesh took 11 minutes on a machine with 16 CPU cores. VASP, HSE06 and r²SCAN+rVV10 together: the crystal of 40 atoms on a 3×2×1 mesh took 29 minutes on a machine with 60 CPU cores. VASP, HSE06 and r²SCAN+rVV10 together: the thin slab of 40 atoms on a 2×1×1 mesh took 24 minutes on half of a machine with 60 CPU cores.

## Result

On (001), the lowest of the faces that give band edges in DFT, the ionisation energy is 3.27 ± 0.05 eV and the electron affinity 2.09 ± 0.05 eV in the HSE06-shifted levels, with a gap of 1.18 eV. These are the means of its two unlike sides. The error in eV is 0.025 for the inner cores' scatter, 0.018 for the field inside, 0.001 for the last step of the relaxation, 0.002 for the mesh and 0.045 for the hybrid's shift, which combine as √(0.025² + 0.018² + 0.001² + 0.002² + 0.045²) = 0.055, and leaves out the functional's own. In r²SCAN+rVV10 they are 2.93 and 2.26 eV, which shows how much the functional matters.

By the Schottky–Mott rule, which ignores the interface's own states, the barrier for electrons from Al is 2.06 eV, and that for holes from Pt is none. Water's redox levels weren't simulated, so nothing is claimed about splitting it.

## Limits

The faces are clean and in vacuum. Water, adsorbates or another termination add dipoles, which would move these levels. Spin–orbit coupling is left out, and would move an edge that lies on a heavy element. (010) gives no band edges, since its slab has no gap, so the face's own states set the potential inside it. (1 0 −1) gives no band edges, since its two sides differ, and its middle holds a field of about 0.2 V/Å, in a slab 15 Å thick. The (001) slab's highest filled level is 90% Po p, so spin–orbit coupling could move that edge, and the gap and barriers that rest on it. The (001) slab's lowest empty level is 75% Po p, so spin–orbit coupling could move that edge, and the gap and barriers that rest on it.

## Warnings and later runs

These are from the report's output for this calculation, and apply here too.

The crystal's edges here are those of a k-mesh, which misses the true ones. The band structure's fine path has a gap of 0.57 eV, 15% narrower. With its edges, each ionisation energy is lower by 0.07 eV and each affinity higher by 0.03, which the ± leaves out. Any levels shifted by HSE06, and the barriers, move with them.

Further known sources of error: the mesh of k-points or wave vectors.
